# Local structure and the atoms' vibrations: Al5N3P2O12, polymorph S1

The nominal charges in Al5N3P2O12 are Al +3, N +5, P -3 and O -2.

The phonons here are calculated in the learned interatomic potential that was used for the structure search.

Total scattering and X-ray absorption fine structure see distances between atoms, blurred by vibration. Neighbours tend to move together, so the blur is less than their separate motions would give. For two atoms joined by the unit vector d, the mean square relative displacement is σ² = d·U₁·d + d·U₂·d − 2⟨(d·u₁)(d·u₂)⟩, where U is an atom's own mean square displacement and the last term is summed over all the phonons with their phases.

## Polymorph S1

The phonons are the learned potential's, from a supercell of 3212 atoms and a mesh of 8×6×6 wave vectors. Distances are those of its static structure, with no thermal expansion.

### Near contacts

Each row is a set of contacts that symmetry makes equal, in the first shell of its two elements. Two elements are listed if their shortest distance is within 1.25 times the larger of their nearest-neighbour distances. A shell ends at the widest gap in their distances that begins within 1.35 times the shortest. σ² is in Å². The last column is the share of the two atoms' separate motion at 300 K that their moving together removes.

| Pair | Length (Å) | In the primitive cell | σ² at 20 K | σ² at 100 K | σ² at 200 K | σ² at 300 K | σ² at 450 K | σ² at 600 K | Correlation |
| --- | --- | --- | --- | --- | --- | --- | --- | --- | --- |
| N–N | 1.091 | 1 | 0.0010 | 0.0010 | 0.0010 | 0.0010 | 0.0010 | 0.0010 | 95% |
| N–N | 1.097 | 1 | 0.0010 | 0.0010 | 0.0010 | 0.0010 | 0.0010 | 0.0010 | 99% |
| N–N | 1.098 | 1 | 0.0010 | 0.0010 | 0.0010 | 0.0010 | 0.0010 | 0.0010 | 99% |
| Al–O | 1.689 | 1 | 0.0018 | 0.0018 | 0.0019 | 0.0020 | 0.0022 | 0.0025 | 78% |
| Al–O | 1.692 | 1 | 0.0018 | 0.0019 | 0.0019 | 0.0020 | 0.0022 | 0.0026 | 78% |
| Al–O | 1.721 | 1 | 0.0020 | 0.0020 | 0.0021 | 0.0022 | 0.0025 | 0.0029 | 80% |
| Al–O | 1.724 | 1 | 0.0021 | 0.0021 | 0.0022 | 0.0023 | 0.0027 | 0.0032 | 81% |
| Al–O | 1.729 | 1 | 0.0020 | 0.0020 | 0.0021 | 0.0022 | 0.0026 | 0.0030 | 81% |
| Al–O | 1.731 | 1 | 0.0021 | 0.0021 | 0.0021 | 0.0023 | 0.0026 | 0.0030 | 82% |
| Al–O | 1.737 | 1 | 0.0021 | 0.0021 | 0.0022 | 0.0023 | 0.0026 | 0.0030 | 79% |
| Al–O | 1.739 | 1 | 0.0021 | 0.0021 | 0.0022 | 0.0024 | 0.0028 | 0.0033 | 77% |
| Al–O | 1.743 | 1 | 0.0021 | 0.0021 | 0.0022 | 0.0023 | 0.0027 | 0.0032 | 77% |
| Al–O | 1.750 | 1 | 0.0022 | 0.0022 | 0.0022 | 0.0024 | 0.0027 | 0.0032 | 77% |
| Al–O | 1.752 | 1 | 0.0022 | 0.0022 | 0.0023 | 0.0025 | 0.0029 | 0.0034 | 82% |
| Al–O | 1.755 | 1 | 0.0022 | 0.0022 | 0.0023 | 0.0025 | 0.0029 | 0.0034 | 77% |
| Al–O | 1.756 | 1 | 0.0022 | 0.0022 | 0.0023 | 0.0024 | 0.0028 | 0.0033 | 78% |
| Al–O | 1.756 | 1 | 0.0022 | 0.0022 | 0.0023 | 0.0025 | 0.0029 | 0.0034 | 79% |
| Al–O | 1.759 | 1 | 0.0022 | 0.0022 | 0.0023 | 0.0025 | 0.0030 | 0.0035 | 78% |
| Al–O | 1.762 | 1 | 0.0022 | 0.0023 | 0.0023 | 0.0025 | 0.0030 | 0.0036 | 78% |
| Al–O | 1.765 | 1 | 0.0023 | 0.0023 | 0.0024 | 0.0026 | 0.0030 | 0.0036 | 78% |
| Al–O | 1.768 | 1 | 0.0023 | 0.0023 | 0.0023 | 0.0025 | 0.0029 | 0.0035 | 77% |
| Al–O | 1.773 | 1 | 0.0022 | 0.0022 | 0.0023 | 0.0026 | 0.0030 | 0.0036 | 74% |
| Al–O | 1.781 | 1 | 0.0023 | 0.0023 | 0.0025 | 0.0027 | 0.0032 | 0.0039 | 77% |
| Al–O | 1.782 | 1 | 0.0024 | 0.0024 | 0.0025 | 0.0027 | 0.0032 | 0.0038 | 76% |
| Al–O | 1.786 | 1 | 0.0024 | 0.0024 | 0.0025 | 0.0027 | 0.0032 | 0.0038 | 75% |
| Al–O | 1.790 | 1 | 0.0025 | 0.0025 | 0.0026 | 0.0028 | 0.0033 | 0.0040 | 74% |
| Al–O | 1.793 | 1 | 0.0025 | 0.0025 | 0.0027 | 0.0029 | 0.0036 | 0.0043 | 74% |
| Al–O | 1.794 | 1 | 0.0025 | 0.0025 | 0.0026 | 0.0029 | 0.0034 | 0.0041 | 73% |
| Al–O | 1.794 | 1 | 0.0024 | 0.0024 | 0.0026 | 0.0028 | 0.0033 | 0.0040 | 75% |
| Al–O | 1.803 | 1 | 0.0026 | 0.0026 | 0.0027 | 0.0030 | 0.0036 | 0.0043 | 76% |
| Al–O | 1.810 | 1 | 0.0026 | 0.0027 | 0.0028 | 0.0032 | 0.0038 | 0.0047 | 73% |
| Al–O | 1.812 | 1 | 0.0026 | 0.0026 | 0.0027 | 0.0030 | 0.0036 | 0.0043 | 73% |
| Al–O | 1.813 | 1 | 0.0026 | 0.0026 | 0.0027 | 0.0030 | 0.0036 | 0.0043 | 73% |
| Al–O | 1.813 | 1 | 0.0026 | 0.0026 | 0.0027 | 0.0031 | 0.0038 | 0.0046 | 73% |
| Al–O | 1.816 | 1 | 0.0026 | 0.0026 | 0.0027 | 0.0030 | 0.0036 | 0.0043 | 73% |
| Al–O | 1.826 | 1 | 0.0029 | 0.0030 | 0.0033 | 0.0039 | 0.0049 | 0.0061 | 71% |
| Al–O | 1.833 | 1 | 0.0027 | 0.0027 | 0.0029 | 0.0032 | 0.0040 | 0.0048 | 71% |
| Al–O | 1.841 | 1 | 0.0027 | 0.0028 | 0.0029 | 0.0032 | 0.0039 | 0.0048 | 72% |
| Al–O | 1.843 | 1 | 0.0028 | 0.0028 | 0.0030 | 0.0034 | 0.0042 | 0.0051 | 71% |
| Al–O | 1.846 | 1 | 0.0027 | 0.0028 | 0.0030 | 0.0033 | 0.0041 | 0.0050 | 69% |
| Al–O | 1.866 | 1 | 0.0030 | 0.0030 | 0.0032 | 0.0037 | 0.0046 | 0.0056 | 68% |
| Al–O | 1.906 | 1 | 0.0033 | 0.0033 | 0.0037 | 0.0043 | 0.0055 | 0.0068 | 64% |
| Al–O | 1.907 | 1 | 0.0034 | 0.0036 | 0.0040 | 0.0047 | 0.0061 | 0.0077 | 59% |
| Al–O | 1.943 | 1 | 0.0039 | 0.0040 | 0.0046 | 0.0056 | 0.0073 | 0.0093 | 61% |
| Al–O | 1.976 | 1 | 0.0040 | 0.0042 | 0.0051 | 0.0063 | 0.0085 | 0.0109 | 48% |
| Al–O | 1.999 | 1 | 0.0043 | 0.0046 | 0.0056 | 0.0071 | 0.0097 | 0.0125 | 42% |
| Al–O | 2.254 | 1 | 0.0062 | 0.0078 | 0.0117 | 0.0162 | 0.0233 | 0.0306 | −4% |
| P–O | 1.507 | 1 | 0.0014 | 0.0014 | 0.0014 | 0.0014 | 0.0015 | 0.0016 | 88% |
| P–O | 1.515 | 1 | 0.0014 | 0.0014 | 0.0014 | 0.0015 | 0.0015 | 0.0017 | 83% |
| P–O | 1.518 | 1 | 0.0014 | 0.0014 | 0.0014 | 0.0014 | 0.0015 | 0.0017 | 89% |
| P–O | 1.521 | 1 | 0.0014 | 0.0014 | 0.0015 | 0.0015 | 0.0016 | 0.0017 | 87% |
| P–O | 1.523 | 1 | 0.0014 | 0.0014 | 0.0015 | 0.0015 | 0.0016 | 0.0017 | 87% |
| P–O | 1.525 | 1 | 0.0015 | 0.0015 | 0.0015 | 0.0015 | 0.0016 | 0.0017 | 88% |
| P–O | 1.525 | 1 | 0.0015 | 0.0015 | 0.0015 | 0.0015 | 0.0016 | 0.0018 | 88% |
| P–O | 1.526 | 1 | 0.0014 | 0.0014 | 0.0015 | 0.0015 | 0.0016 | 0.0017 | 86% |
| P–O | 1.526 | 1 | 0.0015 | 0.0015 | 0.0015 | 0.0015 | 0.0016 | 0.0018 | 88% |
| P–O | 1.527 | 1 | 0.0015 | 0.0015 | 0.0015 | 0.0015 | 0.0016 | 0.0018 | 87% |
| P–O | 1.528 | 1 | 0.0015 | 0.0015 | 0.0015 | 0.0015 | 0.0016 | 0.0018 | 89% |
| P–O | 1.562 | 1 | 0.0016 | 0.0016 | 0.0016 | 0.0017 | 0.0018 | 0.0021 | 85% |
| P–O | 1.580 | 1 | 0.0018 | 0.0018 | 0.0018 | 0.0019 | 0.0021 | 0.0024 | 84% |
| P–O | 1.581 | 1 | 0.0017 | 0.0017 | 0.0018 | 0.0018 | 0.0020 | 0.0023 | 87% |
| P–O | 1.770 | 1 | 0.0030 | 0.0030 | 0.0033 | 0.0038 | 0.0047 | 0.0058 | 70% |

Where a shell is narrow, a measurement sees its thermal σ² and the static variance of its lengths added together. By kind, and split at any gap of over 0.2 Å, these are:

| Pair | Contacts in the primitive cell | Mean length (Å) | Static variance (Å²) | Thermal σ² at 20 K (Å²) | At 300 K | Range of lengths (Å) | Range of σ² at 300 K |
| --- | --- | --- | --- | --- | --- | --- | --- |
| N–N | 3 | 1.095 | 0.0000 | 0.0010 | 0.0010 | 1.091 to 1.098 | 0.0010 to 0.0010 |
| Al–O from 1.69 Å | 43 | 1.797 | 0.0047 | 0.0025 | 0.0031 | 1.689 to 1.999 | 0.0020 to 0.0071 |
| Al–O from 2.25 Å | 1 | 2.254 | 0.0000 | 0.0062 | 0.0162 | 2.254 to 2.254 | 0.0162 to 0.0162 |
| P–O | 15 | 1.549 | 0.0040 | 0.0016 | 0.0017 | 1.507 to 1.770 | 0.0014 to 0.0038 |

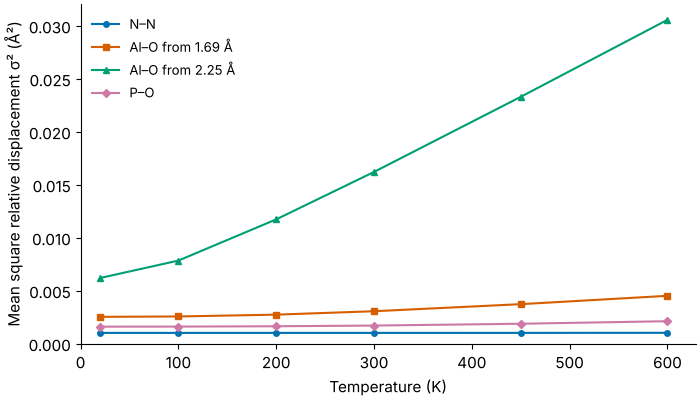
The mean σ² of each kind of near contact in S1. A stiff bond has a small value that rises slowly.

### Pair distribution

Every pair within 13.5 Å adds a Gaussian of variance σ² at its distance. With ρᵢⱼ(r) the pairs of two elements per Å and per atom, each counted from both of its atoms, ρ the atoms per Å³ and w an element's weight, G(r) = Σ wᵢ·wⱼ·ρᵢⱼ(r)/(⟨w⟩²·r) − 4πr·ρ. Here ρ = 1/12.580. For X-rays w is taken as the atomic number, and for neutrons it is the natural element's scattering length in pymatgen's table. At 300 K, in 1/Å²:

| r (Å) | X-rays | neutrons |
| --- | --- | --- |
| 1.20 | −1.20 | −1.18 |
| 1.30 | −1.30 | −1.30 |
| 1.40 | −1.36 | −1.37 |
| 1.50 | 2.52 | 1.36 |
| 1.60 | −0.06 | −0.53 |
| 1.70 | 2.17 | 0.46 |
| 1.80 | 4.32 | 1.61 |
| 1.90 | −0.09 | −0.90 |
| 2.00 | −1.49 | −1.71 |
| 2.10 | −1.93 | −1.99 |
| 2.20 | −2.07 | −2.10 |
| 2.30 | −2.09 | −2.07 |
| 2.40 | −1.28 | −0.73 |
| 2.50 | −0.29 | 0.83 |
| 2.60 | −0.99 | −0.34 |
| 2.70 | −0.87 | −0.10 |
| 2.80 | −0.24 | 0.73 |
| 2.90 | 0.21 | 1.30 |
| 3.00 | 0.96 | 1.13 |
| 3.10 | 1.15 | 0.65 |
| 3.20 | 0.97 | 0.47 |
| 3.30 | 0.72 | 0.42 |
| 3.40 | 0.58 | 0.38 |
| 3.50 | −0.08 | 0.12 |
| 3.60 | −0.55 | −0.16 |
| 3.70 | −0.58 | −0.28 |
| 3.80 | −0.49 | −0.39 |
| 3.90 | −0.48 | −0.49 |
| 4.00 | −0.05 | −0.23 |
| 4.10 | 0.67 | 0.23 |
| 4.20 | 0.69 | 0.22 |
| 4.30 | 0.59 | 0.12 |
| 4.40 | 0.63 | 0.17 |
| 4.50 | 0.80 | 0.23 |
| 4.60 | 0.53 | 0.10 |
| 4.70 | −0.08 | 0.08 |
| 4.80 | −0.27 | 0.27 |
| 4.90 | −0.47 | 0.20 |
| 5.00 | −0.72 | 0.08 |
| 5.10 | −0.89 | 0.06 |
| 5.20 | −0.45 | 0.16 |
| 5.30 | 0.00 | 0.12 |
| 5.40 | −0.39 | −0.19 |
| 5.50 | −0.79 | −0.49 |
| 5.60 | −0.88 | −0.65 |
| 5.70 | −0.23 | −0.49 |
| 5.80 | 0.49 | −0.25 |
| 5.90 | 0.45 | −0.20 |
| 6.00 | 0.41 | −0.16 |
| 6.10 | 0.45 | −0.19 |
| 6.20 | −0.02 | −0.38 |
| 6.30 | −0.48 | −0.48 |
| 6.40 | −0.33 | −0.37 |
| 6.50 | 0.19 | −0.11 |
| 6.60 | 0.37 | 0.09 |
| 6.70 | 0.16 | 0.16 |
| 6.80 | −0.16 | 0.13 |
| 6.90 | −0.36 | 0.09 |
| 7.00 | −0.26 | 0.14 |
| 7.10 | 0.01 | 0.28 |
| 7.20 | 0.35 | 0.54 |
| 7.30 | 0.69 | 0.99 |
| 7.40 | 0.92 | 1.35 |
| 7.50 | 0.40 | 1.04 |
| 7.60 | 0.01 | 0.55 |
| 7.70 | 0.13 | 0.30 |
| 7.80 | 0.04 | 0.05 |
| 7.90 | −0.49 | −0.37 |
| 8.00 | −0.61 | −0.62 |

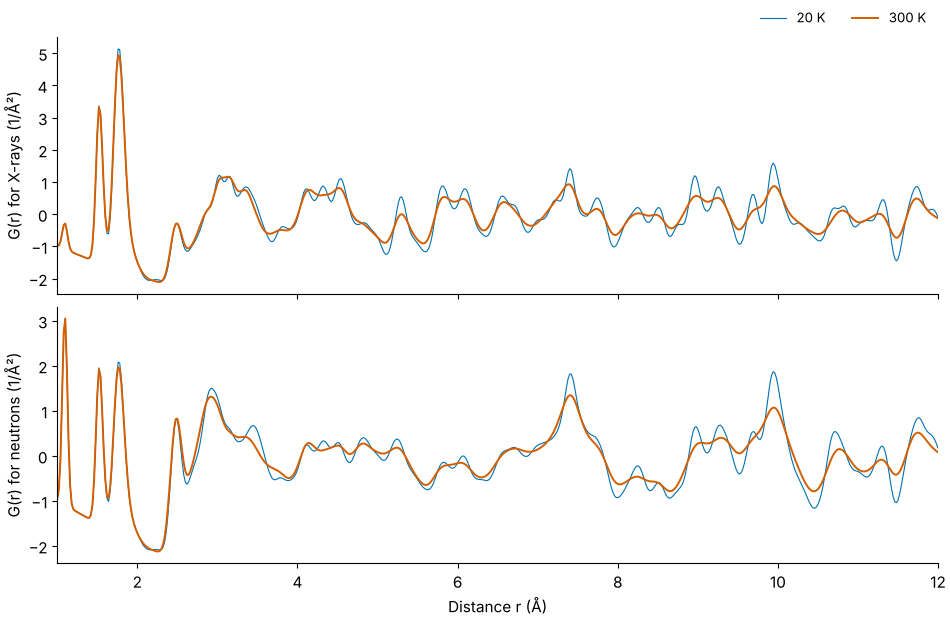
The reduced pair distribution function of S1 at 20 and 300 K, weighted for X-rays and for neutrons. The peaks' widths come from harmonic vibration alone, with no instrument's blur.

### Kinetic energies and isotopes

An atom's kinetic energy K is half of its share of every mode's energy, and its mean force constant is its mass times its mean square angular frequency. K exceeds the classical 3kT/2 by an amount that, when hot, goes as the force constant over the mass, so among one element's sites the stiffest draws the heavy isotopes most. Modes too soft to count elsewhere are given their classical energy here. For a nominal isotope one unit heavier than the element's mean mass m, whether or not it has one, ln β = (K/kT − 3/2)/(m + 1), to first order in the mass. For the first site below at 300 K that is (73.470/25.852 − 1.5)/(14.01 + 1) = 89.42×10⁻³. Between two phases at equilibrium the difference of their 1000 ln β is the vibrational part of the fractionation, per thousand. In the heaviest elements the nucleus's size matters more.

| Element | Atoms | Nearest neighbour (Å) | K at 20 K (meV) | K at 300 K | K at 600 K | Force constant (N/m) | 1000 ln β at 300 K | At 600 K |
| --- | --- | --- | --- | --- | --- | --- | --- | --- |
| N | 1 | 1.091 | 55.293 | 73.470 | 104.325 | 853 | 89.42 | 34.50 |
| N | 1 | 1.098 | 46.896 | 70.159 | 102.122 | 782 | 80.89 | 31.66 |
| N | 1 | 1.097 | 46.143 | 70.004 | 102.078 | 782 | 80.49 | 31.60 |
| N | 1 | 1.097 | 46.512 | 70.117 | 102.133 | 783 | 80.78 | 31.67 |
| N | 1 | 1.098 | 47.146 | 70.269 | 102.192 | 784 | 81.17 | 31.75 |
| N | 1 | 1.091 | 51.766 | 72.203 | 103.577 | 834 | 86.16 | 33.54 |
| O | 1 | 1.526 | 52.718 | 64.924 | 93.347 | 438 | 59.50 | 17.97 |
| O | 1 | 1.768 | 48.717 | 59.898 | 89.482 | 318 | 48.06 | 13.57 |
| O | 1 | 1.527 | 51.707 | 63.810 | 92.476 | 411 | 56.96 | 16.98 |
| O | 1 | 1.580 | 51.318 | 62.259 | 91.049 | 363 | 53.43 | 15.35 |
| O | 1 | 1.525 | 51.709 | 64.115 | 92.755 | 420 | 57.65 | 17.29 |
| O | 1 | 1.521 | 52.017 | 64.410 | 92.968 | 426 | 58.33 | 17.54 |
| O | 1 | 1.562 | 47.708 | 61.256 | 90.999 | 371 | 51.15 | 15.29 |
| O | 1 | 1.770 | 44.842 | 56.430 | 87.251 | 255 | 40.17 | 11.03 |
| O | 1 | 1.750 | 50.187 | 60.685 | 89.922 | 330 | 49.85 | 14.07 |
| O | 1 | 1.515 | 51.833 | 64.019 | 92.765 | 422 | 57.44 | 17.30 |
| O | 1 | 1.743 | 48.559 | 60.374 | 89.980 | 335 | 49.14 | 14.14 |
| O | 1 | 1.525 | 51.646 | 64.211 | 92.823 | 422 | 57.87 | 17.37 |
| O | 1 | 1.756 | 49.935 | 61.077 | 90.303 | 342 | 50.74 | 14.50 |
| O | 1 | 1.523 | 50.411 | 63.982 | 92.932 | 429 | 57.35 | 17.49 |
| O | 1 | 1.790 | 46.202 | 57.695 | 88.106 | 280 | 43.05 | 12.00 |
| O | 1 | 1.737 | 50.868 | 61.785 | 90.716 | 353 | 52.35 | 14.97 |
| O | 1 | 1.826 | 50.193 | 60.075 | 89.440 | 315 | 48.46 | 13.52 |
| O | 1 | 1.581 | 44.734 | 59.164 | 89.497 | 325 | 46.39 | 13.59 |
| O | 1 | 1.518 | 49.864 | 63.898 | 92.928 | 430 | 57.16 | 17.49 |
| O | 1 | 1.731 | 52.141 | 62.032 | 90.731 | 352 | 52.92 | 14.99 |
| O | 1 | 1.526 | 51.182 | 63.442 | 92.228 | 403 | 56.12 | 16.69 |
| O | 1 | 1.528 | 51.112 | 63.573 | 92.343 | 407 | 56.42 | 16.82 |
| O | 1 | 1.689 | 42.553 | 58.196 | 89.195 | 321 | 44.19 | 13.24 |
| O | 1 | 1.507 | 51.016 | 63.824 | 92.691 | 420 | 56.99 | 17.22 |
| Al | 1 | 1.729 | 45.492 | 57.440 | 87.978 | 467 | 25.80 | 7.20 |
| Al | 1 | 1.724 | 42.148 | 55.552 | 86.901 | 418 | 23.19 | 6.46 |
| Al | 1 | 1.692 | 40.539 | 54.578 | 86.373 | 395 | 21.84 | 6.09 |
| Al | 1 | 1.773 | 42.721 | 55.268 | 86.620 | 403 | 22.80 | 6.27 |
| Al | 1 | 1.689 | 42.958 | 55.841 | 87.084 | 427 | 23.59 | 6.59 |
| Al | 1 | 1.755 | 42.570 | 55.212 | 86.595 | 402 | 22.72 | 6.25 |
| Al | 1 | 1.781 | 42.639 | 55.158 | 86.541 | 399 | 22.64 | 6.21 |
| Al | 1 | 1.737 | 42.545 | 55.383 | 86.730 | 408 | 22.96 | 6.34 |
| Al | 1 | 1.731 | 43.052 | 56.203 | 87.290 | 436 | 24.09 | 6.73 |
| Al | 1 | 1.721 | 45.701 | 57.900 | 88.305 | 483 | 26.43 | 7.43 |
| P | 1 | 1.562 | 42.780 | 57.071 | 88.074 | 549 | 22.13 | 6.36 |
| P | 1 | 1.518 | 63.142 | 73.164 | 98.578 | 1135 | 41.60 | 12.72 |
| P | 1 | 1.523 | 62.762 | 72.724 | 98.247 | 1115 | 41.07 | 12.52 |
| P | 1 | 1.507 | 62.233 | 72.253 | 97.955 | 1099 | 40.50 | 12.34 |

## Limits

As a test, six supercells were drawn from the harmonic phonons' own distribution of displacements, with zero-point motion. This is the rms force that the harmonic constants miss in them, as a share of the whole, at the first of 100, 300 and 600 K where it passes 40%. The test's supercell is smaller than the phonons', and has harmonic constants of its own. A large share need not shift an element's mean frequency much.

| T (K) | All atoms of S1 | N | O | Al | P |
| --- | --- | --- | --- | --- | --- |
| 100 | 53% | 73% | 17% | 18% | 17% |

The motion is harmonic, so the peaks are symmetric. These values have no error bar of their own. In S1 53% of the rms force at 100 K isn't harmonic, so its values at that temperature and above are rough. No separate long-range electric term is added to the phonons, so the splitting of longitudinal from transverse optical modes is missing at Γ and rough near it.
